# Infrared spectrum and reflectivity: Zr2Si3Se9O, polymorph S1

The nominal charges in Zr2Si3Se9O are Zr +4, Si +4, Se -2 and O -2.

## The lines

A vibration absorbs infrared light if it moves charge. Its dipole p is the sum over the atoms of the Born charge times the mass-weighted eigenvector over the root of the mass. The modes are from r²SCAN+rVV10 and the Born charges from r²SCAN, both in our DFT code. A line's strength, averaged over directions, is 974.88 |p|² in km/mol of cells, with p in e/√amu. For the strongest, at 492 cm⁻¹ (A′), that is 974.88 × 2.67766 = 2610.4 km/mol, or 870.1 for each of the cell's 3 formula units.

| cm⁻¹ | µm | Symmetry | Strength (km/mol per formula unit) | Share of all (%) | Share along x, y, z (%) | Kinetic energy and motion |
| --- | --- | --- | --- | --- | --- | --- |
| 12.8 | 784.1 | A′ (⊥ b) | 0.0241 | 0.0 | 34 0 66 | Se 79% |
| 19.9 | 501.3 | A′ (⊥ b) | 0.0265 | 0.0 | 20 0 80 | Se 74%, Zr 15% |
| 20.1 | 498.3 | A″ (∥ b) | 0.0011 | 0.0 | 0 100 0 | Se 71%, Zr 20% |
| 21.1 | 474.9 | A″ (∥ b) | 0.0022 | 0.0 | 0 100 0 | Se 71%, Zr 21% |
| 24.5 | 407.5 | A′ (⊥ b) | 0.0464 | 0.0 | 75 0 25 | Se 76% |
| 26.5 | 376.8 | A′ (⊥ b) | 0.0197 | 0.0 | 74 0 26 | Se 71%, Zr 20% |
| 29.7 | 336.6 | A′ (⊥ b) | 0.0102 | 0.0 | 75 0 25 | Se 76% |
| 34.1 | 292.9 | A′ (⊥ b) | 0.0726 | 0.0 | 8 0 92 | Se 72%, Zr 18% |
| 37.5 | 266.5 | A′ (⊥ b) | 0.0097 | 0.0 | 100 0 0 | Se 84% |
| 38.0 | 262.9 | A′ (⊥ b) | 0.0728 | 0.0 | 77 0 23 | Se 78% |
| 38.4 | 260.6 | A″ (∥ b) | 0.0630 | 0.0 | 0 100 0 | Se 70% |
| 39.5 | 253.3 | A′ (⊥ b) | 0.0470 | 0.0 | 17 0 83 | Se 81% |
| 40.8 | 244.9 | A″ (∥ b) | 0.0407 | 0.0 | 0 100 0 | Se 70% |
| 42.4 | 235.7 | A″ (∥ b) | 2.71 | 0.0 | 0 100 0 | Se 70% |
| 44.2 | 226.2 | A′ (⊥ b) | 0.0465 | 0.0 | 3 0 97 | Se 86% |
| 59.6 | 167.9 | A′ (⊥ b) | 0.0790 | 0.0 | 16 0 84 | Se 79%, Zr 16% |
| 61.7 | 162.0 | A′ (⊥ b) | 0.224 | 0.0 | 5 0 95 | Se 78%, Zr 20% |
| 64.7 | 154.6 | A′ (⊥ b) | 0.124 | 0.0 | 1 0 99 | Se 78%, Zr 19% |
| 66.2 | 151.2 | A″ (∥ b) | 16.8 | 0.3 | 0 100 0 | Se 74% |
| 66.6 | 150.2 | A″ (∥ b) | 0.211 | 0.0 | 0 100 0 | Se 74% |
| 66.8 | 149.6 | A′ (⊥ b) | 0.0533 | 0.0 | 54 0 46 | Se 79% |
| 67.4 | 148.4 | A″ (∥ b) | 6.73 | 0.1 | 0 100 0 | Se 75% |
| 67.5 | 148.1 | A′ (⊥ b) | 0.0204 | 0.0 | 19 0 81 | Se 75%, Zr 18% |
| 69.4 | 144.1 | A″ (∥ b) | 0.0406 | 0.0 | 0 100 0 | Se 85% |
| 70.4 | 142.1 | A″ (∥ b) | 8.47 | 0.1 | 0 100 0 | Se 80% |
| 71.5 | 139.8 | A′ (⊥ b) | 0.0568 | 0.0 | 23 0 77 | Se 77%, Zr 16% |
| 71.9 | 139.1 | A″ (∥ b) | 0.0918 | 0.0 | 0 100 0 | Se 81% |
| 77.1 | 129.7 | A″ (∥ b) | 1.15 | 0.0 | 0 100 0 | Se 88% |
| 77.8 | 128.5 | A″ (∥ b) | 107 | 1.8 | 0 100 0 | Se 86% |
| 79.6 | 125.6 | A″ (∥ b) | 47.6 | 0.8 | 0 100 0 | Se 89% |
| 90.9 | 110.0 | A″ (∥ b) | 2.15 | 0.0 | 0 100 0 | Se 75% |
| 91.2 | 109.7 | A′ (⊥ b) | 4.11 | 0.1 | 7 0 93 | Se 87% |
| 92.4 | 108.2 | A″ (∥ b) | 2.13 | 0.0 | 0 100 0 | Se 73%, Zr 16% |
| 92.8 | 107.8 | A′ (⊥ b) | 0.174 | 0.0 | 28 0 72 | Se 85% |
| 94.7 | 105.6 | A′ (⊥ b) | 0.675 | 0.0 | 12 0 88 | Se 88% |
| 94.9 | 105.4 | A″ (∥ b) | 7.29 | 0.1 | 0 100 0 | Se 74%, Zr 16% |
| 97.4 | 102.6 | A′ (⊥ b) | 0.585 | 0.0 | 1 0 99 | Se 79% |
| 99.6 | 100.4 | A′ (⊥ b) | 2.96 | 0.1 | 12 0 88 | Se 75% |
| 100.8 | 99.2 | A′ (⊥ b) | 0.0359 | 0.0 | 100 0 0 | Se 74% |
| 105.0 | 95.2 | A″ (∥ b) | 28.5 | 0.5 | 0 100 0 | Se 74% |
| 105.0 | 95.2 | A″ (∥ b) | 87.4 | 1.5 | 0 100 0 | Se 74% |
| 105.8 | 94.5 | A″ (∥ b) | 41.0 | 0.7 | 0 100 0 | Se 75% |
| 106.5 | 93.9 | A′ (⊥ b) | 0.295 | 0.0 | 2 0 98 | Se 69%, Zr 24% |
| 107.2 | 93.3 | A′ (⊥ b) | 2.15 | 0.0 | 10 0 90 | Se 71%, Zr 21% |
| 110.7 | 90.3 | A′ (⊥ b) | 0.451 | 0.0 | 66 0 34 | Se 73%, Zr 19% |
| 113.3 | 88.2 | A′ (⊥ b) | 0.0954 | 0.0 | 9 0 91 | Se 84% |
| 114.9 | 87.0 | A′ (⊥ b) | 4.37 | 0.1 | 4 0 96 | Se 81% |
| 115.5 | 86.6 | A′ (⊥ b) | 1.02 | 0.0 | 2 0 98 | Se 83% |
| 123.2 | 81.2 | A′ (⊥ b) | 3.46 | 0.1 | 8 0 92 | Se 78% |
| 125.0 | 80.0 | A″ (∥ b) | 1.09 | 0.0 | 0 100 0 | Se 97% |
| 125.2 | 79.9 | A′ (⊥ b) | 0.661 | 0.0 | 79 0 21 | Se 78% |
| 125.3 | 79.8 | A″ (∥ b) | 0.655 | 0.0 | 0 100 0 | Se 97% |
| 126.0 | 79.4 | A′ (⊥ b) | 0.504 | 0.0 | 4 0 96 | Se 79% |
| 126.3 | 79.2 | A″ (∥ b) | 0.0041 | 0.0 | 0 100 0 | Se 97% |
| 133.8 | 74.7 | A′ (⊥ b) | 1.13 | 0.0 | 18 0 82 | Se 85% |
| 135.3 | 73.9 | A′ (⊥ b) | 1.86 | 0.0 | 16 0 84 | Se 84% |
| 136.3 | 73.4 | A″ (∥ b) | 0.726 | 0.0 | 0 100 0 | Se 99% |
| 136.3 | 73.4 | A′ (⊥ b) | 0.233 | 0.0 | 72 0 28 | Se 85% |
| 136.5 | 73.3 | A″ (∥ b) | 0.645 | 0.0 | 0 100 0 | Se 98% |
| 139.3 | 71.8 | A″ (∥ b) | 13.9 | 0.2 | 0 100 0 | Se 94% |
| 150.1 | 66.6 | A′ (⊥ b) | 9.09 | 0.2 | 31 0 69 | Se 80% |
| 150.6 | 66.4 | A′ (⊥ b) | 1.50 | 0.0 | 7 0 93 | Se 80% |
| 151.9 | 65.8 | A′ (⊥ b) | 1.54 | 0.0 | 33 0 67 | Se 81% |
| 156.0 | 64.1 | A″ (∥ b) | 33.0 | 0.6 | 0 100 0 | Zr 51%, Se 48% |
| 157.4 | 63.5 | A′ (⊥ b) | 0.0382 | 0.0 | 84 0 16 | Se 97% |
| 158.5 | 63.1 | A″ (∥ b) | 33.6 | 0.6 | 0 100 0 | Zr 52%, Se 47% |
| 158.6 | 63.1 | A′ (⊥ b) | 0.554 | 0.0 | 16 0 84 | Se 96% |
| 162.9 | 61.4 | A″ (∥ b) | 9.64 | 0.2 | 0 100 0 | Se 50%, Zr 49% |
| 163.8 | 61.0 | A′ (⊥ b) | 1.93 | 0.0 | 4 0 96 | Se 94% |
| 165.1 | 60.6 | A′ (⊥ b) | 0.260 | 0.0 | 53 0 47 | Se 91% |
| 165.9 | 60.3 | A′ (⊥ b) | 0.0124 | 0.0 | 55 0 45 | Se 90% |
| 168.7 | 59.3 | A′ (⊥ b) | 0.273 | 0.0 | 11 0 89 | Se 91% |
| 174.2 | 57.4 | A″ (∥ b) | 401 | 6.8 | 0 100 0 | Zr 54%, Se 44% |
| 174.8 | 57.2 | A″ (∥ b) | 347 | 5.9 | 0 100 0 | Zr 54%, Se 44% |
| 177.7 | 56.3 | A″ (∥ b) | 334 | 5.7 | 0 100 0 | Zr 53%, Se 45% |
| 185.1 | 54.0 | A′ (⊥ b) | 0.666 | 0.0 | 2 0 98 | Se 95% |
| 185.7 | 53.8 | A′ (⊥ b) | 22.7 | 0.4 | 7 0 93 | Se 94% |
| 186.7 | 53.6 | A′ (⊥ b) | 7.08 | 0.1 | 43 0 57 | Se 93% |
| 204.2 | 49.0 | A′ (⊥ b) | 32.4 | 0.5 | 10 0 90 | Se 88% |
| 204.7 | 48.8 | A′ (⊥ b) | 28.0 | 0.5 | 11 0 89 | Se 87% |
| 206.1 | 48.5 | A′ (⊥ b) | 4.71 | 0.1 | 58 0 42 | Se 89% |
| 209.0 | 47.8 | A″ (∥ b) | 38.6 | 0.7 | 0 100 0 | O 83%, Se 16%; turns Si₂O groups |
| 210.0 | 47.6 | A″ (∥ b) | 34.9 | 0.6 | 0 100 0 | O 83%, Se 16%; turns Si₂O groups |
| 212.7 | 47.0 | A″ (∥ b) | 32.4 | 0.6 | 0 100 0 | O 83%, Se 16%; turns Si₂O groups |
| 213.6 | 46.8 | A′ (⊥ b) | 8.33 | 0.1 | 3 0 97 | Zr 51%, Se 45% |
| 217.0 | 46.1 | A′ (⊥ b) | 0.122 | 0.0 | 92 0 8 | Zr 54%, Se 43% |
| 218.2 | 45.8 | A′ (⊥ b) | 0.172 | 0.0 | 8 0 92 | Zr 54%, Se 43% |
| 230.5 | 43.4 | A′ (⊥ b) | 97.4 | 1.7 | 33 0 67 | Se 67%, Zr 33% |
| 231.9 | 43.1 | A′ (⊥ b) | 5.18 | 0.1 | 27 0 73 | Se 78%, Zr 22% |
| 233.0 | 42.9 | A′ (⊥ b) | 3.67 | 0.1 | 17 0 83 | Se 97% |
| 235.5 | 42.5 | A′ (⊥ b) | 11.4 | 0.2 | 24 0 76 | Se 73%, Zr 26% |
| 235.7 | 42.4 | A′ (⊥ b) | 44.1 | 0.7 | 38 0 62 | Se 72%, Zr 27% |
| 240.7 | 41.5 | A′ (⊥ b) | 41.0 | 0.7 | 0 0 100 | Zr 56%, Se 44% |
| 249.2 | 40.1 | A′ (⊥ b) | 17.0 | 0.3 | 85 0 15 | Zr 57%, Se 43% |
| 250.0 | 40.0 | A′ (⊥ b) | 2.24 | 0.0 | 1 0 99 | Zr 57%, Se 42% |
| 251.4 | 39.8 | A′ (⊥ b) | 5.33 | 0.1 | 66 0 34 | Zr 57%, Se 43% |
| 256.7 | 39.0 | A′ (⊥ b) | 127 | 2.2 | 2 0 98 | Zr 52%, Se 47% |
| 259.4 | 38.6 | A′ (⊥ b) | 21.2 | 0.4 | 22 0 78 | Zr 53%, Se 46% |
| 261.5 | 38.2 | A′ (⊥ b) | 29.4 | 0.5 | 87 0 13 | Zr 52%, Se 47% |
| 296.0 | 33.8 | A′ (⊥ b) | 1.14 | 0.0 | 0 0 100 | O 59%, Se 31% |
| 296.7 | 33.7 | A′ (⊥ b) | 1.42 | 0.0 | 3 0 97 | O 59%, Se 30% |
| 300.2 | 33.3 | A′ (⊥ b) | 1.63 | 0.0 | 55 0 45 | O 57%, Se 31% |
| 308.5 | 32.4 | A′ (⊥ b) | 0.878 | 0.0 | 90 0 10 | Si 49%, Se 38% |
| 309.4 | 32.3 | A′ (⊥ b) | 0.750 | 0.0 | 40 0 60 | Si 49%, Se 37% |
| 312.9 | 32.0 | A′ (⊥ b) | 0.707 | 0.0 | 91 0 9 | Si 48%, Se 38% |
| 344.4 | 29.0 | A″ (∥ b) | 38.9 | 0.7 | 0 100 0 | Si 79%, Se 21%; stretches Si–Se |
| 345.3 | 29.0 | A″ (∥ b) | 191 | 3.2 | 0 100 0 | Si 79%, Se 21%; stretches Si–Se |
| 352.4 | 28.4 | A″ (∥ b) | 142 | 2.4 | 0 100 0 | Si 79%, Se 21%; stretches Si–Se |
| 358.0 | 27.9 | A″ (∥ b) | 78.3 | 1.3 | 0 100 0 | Si 78%, Se 21%; turns Si₂O groups, stretching Si–Se |
| 358.4 | 27.9 | A″ (∥ b) | 27.3 | 0.5 | 0 100 0 | Si 78%, Se 21%; turns Si₂O groups, stretching Si–Se |
| 360.5 | 27.7 | A″ (∥ b) | 44.2 | 0.8 | 0 100 0 | Si 78%, Se 21%; turns Si₂O groups, stretching Si–Se |
| 362.0 | 27.6 | A″ (∥ b) | 268 | 4.6 | 0 100 0 | Si 77%, Se 21%; stretches Si–Se |
| 363.0 | 27.5 | A″ (∥ b) | 350 | 5.9 | 0 100 0 | Si 78%, Se 21%; stretches Si–Se |
| 365.6 | 27.3 | A″ (∥ b) | 254 | 4.3 | 0 100 0 | Si 77%, Se 22%; stretches Si–Se |
| 406.4 | 24.6 | A′ (⊥ b) | 21.2 | 0.4 | 92 0 8 | Si 74%, Se 23%; stretches Si–Se |
| 408.7 | 24.5 | A′ (⊥ b) | 23.1 | 0.4 | 94 0 6 | Si 74%, Se 23%; stretches Si–Se |
| 409.1 | 24.4 | A′ (⊥ b) | 13.6 | 0.2 | 72 0 28 | Si 74%, Se 23%; stretches Si–Se |
| 470.9 | 21.2 | A′ (⊥ b) | 7.74 | 0.1 | 23 0 77 | Si 84%; turns Si₂O groups, stretching Si–Se |
| 472.5 | 21.2 | A′ (⊥ b) | 26.7 | 0.5 | 4 0 96 | Si 84%; turns Si₂O groups, stretching Si–Se |
| 474.4 | 21.1 | A′ (⊥ b) | 71.9 | 1.2 | 94 0 6 | Si 84%; turns Si₂O groups, stretching Si–Se |
| 492.4 | 20.3 | A′ (⊥ b) | 870 | 14.8 | 11 0 89 | Si 82%; stretches Si–Se |
| 498.3 | 20.1 | A′ (⊥ b) | 9.22 | 0.2 | 54 0 46 | Si 82%; stretches Si–Se |
| 504.2 | 19.8 | A′ (⊥ b) | 95.6 | 1.6 | 77 0 23 | Si 83%; stretches Si–Se |
| 507.5 | 19.7 | A′ (⊥ b) | 0.475 | 0.0 | 0 0 100 | Si 84%; stretches Si–Se |
| 511.1 | 19.6 | A′ (⊥ b) | 4.82 | 0.1 | 16 0 84 | Si 84%; stretches Si–Se |
| 511.5 | 19.6 | A′ (⊥ b) | 15.5 | 0.3 | 100 0 0 | Si 84%; stretches Si–Se |
| 677.1 | 14.8 | A′ (⊥ b) | 8.33 | 0.1 | 12 0 88 | Si 86%; stretches Si–O symmetrically |
| 678.2 | 14.7 | A′ (⊥ b) | 25.1 | 0.4 | 20 0 80 | Si 85%; stretches Si–O symmetrically |
| 679.0 | 14.7 | A′ (⊥ b) | 4.64 | 0.1 | 38 0 62 | Si 86%; stretches Si–O symmetrically |
| 1059.7 | 9.4 | A′ (⊥ b) | 417 | 7.1 | 70 0 30 | O 78%, Si 22%; stretches Si–O out of phase |
| 1069.1 | 9.4 | A′ (⊥ b) | 387 | 6.6 | 98 0 2 | O 78%, Si 22%; stretches Si–O out of phase |
| 1079.5 | 9.3 | A′ (⊥ b) | 295 | 5.0 | 100 0 0 | O 78%, Si 22%; stretches Si–O out of phase |

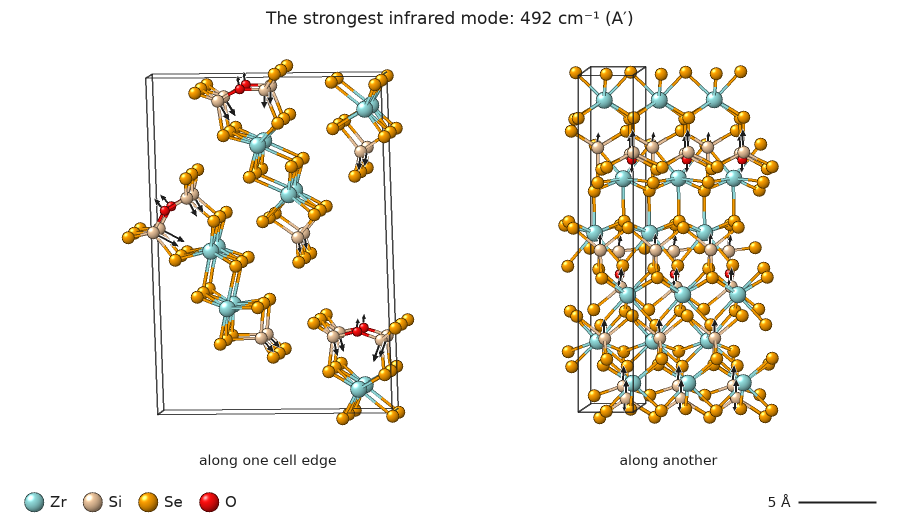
The strongest infrared mode of polymorph S1 of Zr2Si3Se9O, at 492 cm⁻¹ (A′). Its kinetic energy and motion: Si 82%; stretches Si–Se. The arrows give the atoms' displacements, much enlarged and seen along two edges of the cell. Those under 15% of the largest are left out.

## The spectrum

A line's oscillator tensor is S(αβ) = 4π(e²/4πε₀) p(α) p(β)/V, with e²/4πε₀ = 14.400 eV Å and V = 1167.20 Å³, times 521.47² to put it in cm⁻². With ε∞, from the permittivity's run, in the last row:

| cm⁻¹ | S xx | yy | zz | yz | xz | xy |
| --- | --- | --- | --- | --- | --- | --- |
| 12.8 | 1 | 0 | 2 | 0 | -1 | 0 |
| 19.9 | 1 | 0 | 3 | 0 | 1 | 0 |
| 20.1 | 0 | 0 | 0 | 0 | 0 | 0 |
| 21.1 | 0 | 0 | 0 | 0 | 0 | 0 |
| 24.5 | 4 | 0 | 2 | 0 | -3 | 0 |
| 26.5 | 2 | 0 | 1 | 0 | 1 | 0 |
| 29.7 | 1 | 0 | 0 | 0 | -1 | 0 |
| 34.1 | 1 | 0 | 9 | 0 | 3 | 0 |
| 37.5 | 1 | 0 | 0 | 0 | 0 | 0 |
| 38.0 | 7 | 0 | 2 | 0 | 4 | 0 |
| 38.4 | 0 | 8 | 0 | 0 | 0 | 0 |
| 39.5 | 1 | 0 | 5 | 0 | 2 | 0 |
| 40.8 | 0 | 5 | 0 | 0 | 0 | 0 |
| 42.4 | 0 | 351 | 0 | 0 | 0 | 0 |
| 44.2 | 0 | 0 | 6 | 0 | 1 | 0 |
| 59.6 | 2 | 0 | 9 | 0 | 4 | 0 |
| 61.7 | 2 | 0 | 28 | 0 | -6 | 0 |
| 64.7 | 0 | 0 | 16 | 0 | -1 | 0 |
| 66.2 | 0 | 2175 | 0 | 0 | 0 | 0 |
| 66.6 | 0 | 27 | 0 | 0 | 0 | 0 |
| 66.8 | 4 | 0 | 3 | 0 | 3 | 0 |
| 67.4 | 0 | 874 | 0 | 0 | 0 | 0 |
| 67.5 | 1 | 0 | 2 | 0 | -1 | 0 |
| 69.4 | 0 | 5 | 0 | 0 | 0 | 0 |
| 70.4 | 0 | 1099 | 0 | 0 | 0 | 0 |
| 71.5 | 2 | 0 | 6 | 0 | -3 | 0 |
| 71.9 | 0 | 12 | 0 | 0 | 0 | 0 |
| 77.1 | 0 | 149 | 0 | 0 | 0 | 0 |
| 77.8 | 0 | 13830 | 0 | 0 | 0 | 0 |
| 79.6 | 0 | 6174 | 0 | 0 | 0 | 0 |
| 90.9 | 0 | 279 | 0 | 0 | 0 | 0 |
| 91.2 | 35 | 0 | 498 | 0 | -133 | 0 |
| 92.4 | 0 | 276 | 0 | 0 | 0 | 0 |
| 92.8 | 6 | 0 | 16 | 0 | 10 | 0 |
| 94.7 | 10 | 0 | 77 | 0 | -28 | 0 |
| 94.9 | 0 | 946 | 0 | 0 | 0 | 0 |
| 97.4 | 1 | 0 | 75 | 0 | -9 | 0 |
| 99.6 | 44 | 0 | 340 | 0 | -123 | 0 |
| 100.8 | 5 | 0 | 0 | 0 | 0 | 0 |
| 105.0 | 0 | 3691 | 0 | 0 | 0 | 0 |
| 105.0 | 0 | 11336 | 0 | 0 | 0 | 0 |
| 105.8 | 0 | 5316 | 0 | 0 | 0 | 0 |
| 106.5 | 1 | 0 | 38 | 0 | 5 | 0 |
| 107.2 | 28 | 0 | 251 | 0 | -83 | 0 |
| 110.7 | 39 | 0 | 20 | 0 | -28 | 0 |
| 113.3 | 1 | 0 | 11 | 0 | -4 | 0 |
| 114.9 | 25 | 0 | 543 | 0 | -115 | 0 |
| 115.5 | 3 | 0 | 129 | 0 | 19 | 0 |
| 123.2 | 35 | 0 | 415 | 0 | -120 | 0 |
| 125.0 | 0 | 142 | 0 | 0 | 0 | 0 |
| 125.2 | 68 | 0 | 18 | 0 | -35 | 0 |
| 125.3 | 0 | 85 | 0 | 0 | 0 | 0 |
| 126.0 | 3 | 0 | 63 | 0 | 13 | 0 |
| 126.3 | 0 | 1 | 0 | 0 | 0 | 0 |
| 133.8 | 27 | 0 | 120 | 0 | 57 | 0 |
| 135.3 | 39 | 0 | 201 | 0 | -89 | 0 |
| 136.3 | 0 | 94 | 0 | 0 | 0 | 0 |
| 136.3 | 22 | 0 | 8 | 0 | 14 | 0 |
| 136.5 | 0 | 84 | 0 | 0 | 0 | 0 |
| 139.3 | 0 | 1807 | 0 | 0 | 0 | 0 |
| 150.1 | 362 | 0 | 817 | 0 | -544 | 0 |
| 150.6 | 13 | 0 | 182 | 0 | -49 | 0 |
| 151.9 | 66 | 0 | 134 | 0 | 94 | 0 |
| 156.0 | 0 | 4286 | 0 | 0 | 0 | 0 |
| 157.4 | 4 | 0 | 1 | 0 | -2 | 0 |
| 158.5 | 0 | 4365 | 0 | 0 | 0 | 0 |
| 158.6 | 12 | 0 | 60 | 0 | 26 | 0 |
| 162.9 | 0 | 1250 | 0 | 0 | 0 | 0 |
| 163.8 | 10 | 0 | 241 | 0 | -49 | 0 |
| 165.1 | 18 | 0 | 16 | 0 | -17 | 0 |
| 165.9 | 1 | 0 | 1 | 0 | 1 | 0 |
| 168.7 | 4 | 0 | 31 | 0 | -11 | 0 |
| 174.2 | 0 | 51989 | 0 | 0 | 0 | 0 |
| 174.8 | 0 | 45012 | 0 | 0 | 0 | 0 |
| 177.7 | 0 | 43285 | 0 | 0 | 0 | 0 |
| 185.1 | 2 | 0 | 85 | 0 | -11 | 0 |
| 185.7 | 198 | 0 | 2746 | 0 | -738 | 0 |
| 186.7 | 392 | 0 | 527 | 0 | -455 | 0 |
| 204.2 | 427 | 0 | 3771 | 0 | -1268 | 0 |
| 204.7 | 402 | 0 | 3227 | 0 | -1138 | 0 |
| 206.1 | 353 | 0 | 259 | 0 | 302 | 0 |
| 209.0 | 0 | 5003 | 0 | 0 | 0 | 0 |
| 210.0 | 0 | 4526 | 0 | 0 | 0 | 0 |
| 212.7 | 0 | 4201 | 0 | 0 | 0 | 0 |
| 213.6 | 30 | 0 | 1051 | 0 | -178 | 0 |
| 217.0 | 15 | 0 | 1 | 0 | -4 | 0 |
| 218.2 | 2 | 0 | 21 | 0 | -6 | 0 |
| 230.5 | 4138 | 0 | 8499 | 0 | -5930 | 0 |
| 231.9 | 180 | 0 | 492 | 0 | 298 | 0 |
| 233.0 | 79 | 0 | 397 | 0 | -177 | 0 |
| 235.5 | 350 | 0 | 1132 | 0 | 630 | 0 |
| 235.7 | 2166 | 0 | 3560 | 0 | -2777 | 0 |
| 240.7 | 0 | 0 | 5319 | 0 | 14 | 0 |
| 249.2 | 1868 | 0 | 336 | 0 | 792 | 0 |
| 250.0 | 3 | 0 | 287 | 0 | 31 | 0 |
| 251.4 | 456 | 0 | 235 | 0 | 328 | 0 |
| 256.7 | 390 | 0 | 16111 | 0 | -2508 | 0 |
| 259.4 | 605 | 0 | 2139 | 0 | 1138 | 0 |
| 261.5 | 3325 | 0 | 483 | 0 | -1267 | 0 |
| 296.0 | 0 | 0 | 147 | 0 | 6 | 0 |
| 296.7 | 6 | 0 | 178 | 0 | -32 | 0 |
| 300.2 | 117 | 0 | 95 | 0 | -105 | 0 |
| 308.5 | 102 | 0 | 12 | 0 | -34 | 0 |
| 309.4 | 39 | 0 | 58 | 0 | 48 | 0 |
| 312.9 | 83 | 0 | 9 | 0 | 27 | 0 |
| 344.4 | 0 | 5053 | 0 | 0 | 0 | 0 |
| 345.3 | 0 | 24728 | 0 | 0 | 0 | 0 |
| 352.4 | 0 | 18401 | 0 | 0 | 0 | 0 |
| 358.0 | 0 | 10156 | 0 | 0 | 0 | 0 |
| 358.4 | 0 | 3541 | 0 | 0 | 0 | 0 |
| 360.5 | 0 | 5734 | 0 | 0 | 0 | 0 |
| 362.0 | 0 | 34772 | 0 | 0 | 0 | 0 |
| 363.0 | 0 | 45412 | 0 | 0 | 0 | 0 |
| 365.6 | 0 | 33014 | 0 | 0 | 0 | 0 |
| 406.4 | 2517 | 0 | 233 | 0 | 766 | 0 |
| 408.7 | 2802 | 0 | 191 | 0 | -732 | 0 |
| 409.1 | 1275 | 0 | 494 | 0 | 794 | 0 |
| 470.9 | 229 | 0 | 776 | 0 | 421 | 0 |
| 472.5 | 131 | 0 | 3327 | 0 | -661 | 0 |
| 474.4 | 8728 | 0 | 598 | 0 | 2285 | 0 |
| 492.4 | 12019 | 0 | 100865 | 0 | -34818 | 0 |
| 498.3 | 642 | 0 | 554 | 0 | -597 | 0 |
| 504.2 | 9545 | 0 | 2857 | 0 | 5222 | 0 |
| 507.5 | 0 | 0 | 61 | 0 | -4 | 0 |
| 511.1 | 100 | 0 | 525 | 0 | 229 | 0 |
| 511.5 | 2005 | 0 | 10 | 0 | 140 | 0 |
| 677.1 | 128 | 0 | 952 | 0 | -350 | 0 |
| 678.2 | 665 | 0 | 2591 | 0 | -1313 | 0 |
| 679.0 | 229 | 0 | 373 | 0 | 292 | 0 |
| 1059.7 | 38029 | 0 | 16095 | 0 | 24740 | 0 |
| 1069.1 | 49083 | 0 | 1159 | 0 | 7544 | 0 |
| 1079.5 | 38247 | 0 | 79 | 0 | -1742 | 0 |
| ε∞ | 4.768 | 9.557 | 6.005 | 0.000 | -0.483 | 0.000 |

Each line is a damped oscillator, which adds S/(ω₀² − ω² − iγω) to ε∞. A harmonic calculation gives no γ, so for drawing and tabulating the curves it is set to 3 cm⁻¹ plus 2% of ω₀, which is a setting and not a result. The peaks' heights rest on that, and their areas don't. With the complex index N = √ε, the reflectivity at normal incidence is |(N − 1)/(N + 1)|² and the absorption coefficient is 4πω Im N, with ω in cm⁻¹. Where a line is strong enough for its longitudinal frequency to lie well above it compared with the damping, the real part of the permittivity along its polarisation is negative over much of the range between the two, so light of that polarisation is strongly reflected there (a reststrahlen band), with a peak reflectivity that depends on the assumed damping. The permittivity has off-diagonal entries, which mix the polarisations, so these curves from its diagonal are approximate.

| cm⁻¹ | ε xx (real, imaginary) | ε yy (real, imaginary) | ε zz (real, imaginary) | Reflectivity along x, y, z (%) | Mean absorption (cm⁻¹) |
| --- | --- | --- | --- | --- | --- |
| 15 | 5.41, 0.01 | 23.05, 0.10 | 7.79, 0.03 | 15.9 42.9 22.3 | 1.11 |
| 30 | 5.39, 0.02 | 24.10, 0.27 | 7.83, 0.03 | 15.8 43.8 22.4 | 4.83 |
| 45 | 5.39, 0.01 | 24.76, 1.27 | 7.84, 0.06 | 15.8 44.3 22.4 | 26.3 |
| 60 | 5.43, 0.02 | 31.98, 2.35 | 8.02, 0.14 | 16.0 49.0 22.9 | 59.2 |
| 75 | 5.45, 0.01 | 44.93, 21.08 | 8.13, 0.08 | 16.0 57.3 23.1 | 487 |
| 90 | 5.54, 0.09 | 15.34, 4.77 | 8.80, 1.09 | 16.3 36.6 24.8 | 304 |
| 105 | 5.50, 0.08 | 17.41, 37.98 | 8.04, 0.63 | 16.2 59.4 23.0 | 1592 |
| 120 | 5.54, 0.08 | 12.56, 1.94 | 7.71, 0.64 | 16.3 31.7 22.2 | 204 |
| 135 | 5.54, 0.15 | 20.42, 2.30 | 7.83, 0.58 | 16.3 40.8 22.5 | 220 |
| 150 | 5.58, 0.50 | 28.32, 3.92 | 8.18, 1.35 | 16.5 47.0 23.6 | 445 |
| 165 | 5.55, 0.09 | 42.42, 13.79 | 8.24, 0.47 | 16.3 55.1 23.4 | 793 |
| 180 | 5.86, 0.16 | -44.48, 46.91 | 9.71, 0.90 | 17.3 82.4 26.6 | 5703 |
| 195 | 5.84, 0.22 | -7.68, 4.00 | 9.19, 1.13 | 17.2 74.7 25.6 | 2523 |
| 210 | 5.65, 0.44 | -0.18, 9.07 | 6.89, 2.23 | 16.7 41.0 21.6 | 2342 |
| 225 | 7.00, 1.05 | 1.23, 1.18 | 10.61, 2.54 | 20.7 5.5 29.0 | 1009 |
| 240 | 4.31, 1.23 | 4.57, 0.56 | 5.51, 5.28 | 13.3 13.4 25.5 | 1464 |
| 255 | 4.82, 1.29 | 6.54, 0.40 | 7.30, 7.84 | 15.0 19.2 32.2 | 1790 |
| 270 | 3.79, 0.44 | 8.04, 0.36 | 2.61, 1.01 | 10.5 22.9 7.2 | 548 |
| 285 | 4.45, 0.11 | 9.39, 0.38 | 4.43, 0.31 | 12.7 25.8 12.7 | 192 |
| 300 | 4.71, 0.11 | 10.86, 0.49 | 5.06, 0.26 | 13.6 28.6 14.8 | 200 |
| 315 | 4.78, 0.08 | 12.84, 0.81 | 5.49, 0.12 | 13.9 31.8 16.1 | 209 |
| 330 | 4.92, 0.04 | 16.48, 2.03 | 5.81, 0.08 | 14.3 36.8 17.1 | 380 |
| 345 | 5.03, 0.04 | 19.80, 13.24 | 6.06, 0.07 | 14.7 45.3 17.8 | 2082 |
| 360 | 5.14, 0.04 | 14.55, 28.65 | 6.28, 0.07 | 15.0 54.8 18.5 | 4507 |
| 375 | 5.28, 0.07 | -7.29, 6.15 | 6.50, 0.08 | 15.5 66.5 19.1 | 4603 |
| 390 | 5.52, 0.16 | 0.05, 1.47 | 6.74, 0.10 | 16.2 17.2 19.7 | 1462 |
| 405 | 5.73, 1.18 | 2.85, 0.65 | 7.01, 0.26 | 17.5 7.2 20.4 | 825 |
| 420 | 4.74, 0.31 | 4.33, 0.37 | 7.17, 0.19 | 13.8 12.4 20.8 | 344 |
| 435 | 5.16, 0.14 | 5.25, 0.24 | 7.66, 0.24 | 15.1 15.4 22.0 | 234 |
| 450 | 5.52, 0.19 | 5.89, 0.17 | 8.40, 0.44 | 16.2 17.4 23.7 | 287 |
| 465 | 6.14, 0.65 | 6.37, 0.13 | 9.83, 1.19 | 18.2 18.7 26.9 | 676 |
| 480 | 5.22, 1.37 | 6.73, 0.10 | 12.10, 3.75 | 16.2 19.7 32.0 | 1706 |
| 495 | 4.52, 2.38 | 7.03, 0.08 | 0.37, 13.99 | 16.4 20.4 47.3 | 6569 |
| 510 | 3.23, 1.40 | 7.27, 0.07 | 0.37, 2.25 | 10.3 21.1 17.5 | 2926 |
| 525 | 3.71, 0.30 | 7.47, 0.06 | 2.60, 0.67 | 10.1 21.6 6.3 | 645 |
| 540 | 4.10, 0.12 | 7.64, 0.05 | 3.62, 0.32 | 11.5 22.0 9.8 | 274 |
| 555 | 4.29, 0.07 | 7.79, 0.04 | 4.18, 0.19 | 12.2 22.3 11.8 | 160 |
| 570 | 4.42, 0.04 | 7.92, 0.04 | 4.53, 0.12 | 12.6 22.6 13.0 | 109 |
| 585 | 4.50, 0.03 | 8.04, 0.03 | 4.77, 0.09 | 12.9 22.9 13.8 | 81.7 |
| 600 | 4.56, 0.03 | 8.14, 0.03 | 4.95, 0.07 | 13.1 23.1 14.4 | 65.4 |
| 615 | 4.61, 0.02 | 8.23, 0.02 | 5.10, 0.06 | 13.3 23.3 14.9 | 55.6 |
| 630 | 4.66, 0.02 | 8.31, 0.02 | 5.22, 0.05 | 13.4 23.5 15.3 | 50.8 |
| 645 | 4.70, 0.02 | 8.38, 0.02 | 5.33, 0.05 | 13.6 23.7 15.6 | 53.0 |
| 660 | 4.74, 0.03 | 8.45, 0.02 | 5.45, 0.09 | 13.7 23.8 16.0 | 79.4 |
| 675 | 4.76, 0.09 | 8.51, 0.02 | 5.49, 0.33 | 13.8 23.9 16.2 | 268 |
| 690 | 4.71, 0.04 | 8.56, 0.02 | 5.27, 0.13 | 13.6 24.1 15.5 | 118 |
| 705 | 4.75, 0.02 | 8.61, 0.01 | 5.38, 0.05 | 13.8 24.2 15.8 | 49.8 |
| 720 | 4.78, 0.01 | 8.66, 0.01 | 5.45, 0.03 | 13.8 24.3 16.0 | 34.6 |
| 735 | 4.80, 0.01 | 8.70, 0.01 | 5.50, 0.02 | 13.9 24.4 16.2 | 28.6 |
| 750 | 4.82, 0.01 | 8.74, 0.01 | 5.55, 0.02 | 14.0 24.5 16.3 | 25.6 |
| 765 | 4.84, 0.01 | 8.78, 0.01 | 5.58, 0.01 | 14.1 24.5 16.4 | 23.9 |
| 780 | 4.86, 0.01 | 8.81, 0.01 | 5.61, 0.01 | 14.1 24.6 16.5 | 22.9 |
| 795 | 4.88, 0.01 | 8.85, 0.01 | 5.64, 0.01 | 14.2 24.7 16.6 | 22.4 |
| 810 | 4.90, 0.01 | 8.88, 0.01 | 5.66, 0.01 | 14.3 24.7 16.7 | 22.3 |
| 825 | 4.92, 0.01 | 8.90, 0.01 | 5.69, 0.01 | 14.3 24.8 16.7 | 22.7 |
| 840 | 4.94, 0.02 | 8.93, 0.01 | 5.71, 0.01 | 14.4 24.9 16.8 | 23.5 |
| 855 | 4.96, 0.02 | 8.95, 0.01 | 5.73, 0.01 | 14.5 24.9 16.9 | 24.7 |
| 870 | 4.99, 0.02 | 8.98, 0.01 | 5.75, 0.01 | 14.6 25.0 16.9 | 26.5 |
| 885 | 5.02, 0.02 | 9.00, 0.01 | 5.76, 0.01 | 14.6 25.0 17.0 | 29.1 |
| 900 | 5.05, 0.03 | 9.02, 0.01 | 5.78, 0.01 | 14.8 25.0 17.0 | 32.6 |
| 915 | 5.09, 0.03 | 9.04, 0.01 | 5.80, 0.01 | 14.9 25.1 17.1 | 37.4 |
| 930 | 5.13, 0.04 | 9.06, 0.00 | 5.82, 0.01 | 15.0 25.1 17.1 | 44.1 |
| 945 | 5.18, 0.05 | 9.07, 0.00 | 5.83, 0.01 | 15.2 25.2 17.2 | 53.7 |
| 960 | 5.25, 0.06 | 9.09, 0.00 | 5.85, 0.01 | 15.4 25.2 17.2 | 67.6 |
| 975 | 5.34, 0.08 | 9.11, 0.00 | 5.88, 0.02 | 15.7 25.2 17.3 | 89.1 |
| 990 | 5.45, 0.11 | 9.12, 0.00 | 5.91, 0.02 | 16.0 25.3 17.4 | 124 |
| 1005 | 5.62, 0.17 | 9.14, 0.00 | 5.94, 0.03 | 16.5 25.3 17.5 | 187 |
| 1020 | 5.87, 0.30 | 9.15, 0.00 | 5.99, 0.06 | 17.3 25.3 17.6 | 315 |
| 1035 | 6.29, 0.61 | 9.16, 0.00 | 6.08, 0.13 | 18.6 25.3 17.9 | 640 |
| 1050 | 6.82, 1.67 | 9.17, 0.00 | 6.15, 0.40 | 20.8 25.4 18.1 | 1756 |
| 1065 | 5.45, 3.54 | 9.18, 0.00 | 5.61, 0.57 | 21.1 25.4 16.7 | 3767 |
| 1080 | 3.09, 2.86 | 9.20, 0.00 | 5.54, 0.19 | 15.4 25.4 16.3 | 3580 |
| 1095 | 2.86, 1.05 | 9.21, 0.00 | 5.63, 0.08 | 8.1 25.4 16.6 | 1478 |
| 1110 | 3.39, 0.44 | 9.22, 0.00 | 5.69, 0.04 | 9.0 25.4 16.7 | 590 |
| 1125 | 3.72, 0.23 | 9.23, 0.00 | 5.73, 0.02 | 10.1 25.5 16.9 | 311 |
| 1140 | 3.93, 0.14 | 9.24, 0.00 | 5.75, 0.02 | 10.9 25.5 16.9 | 193 |
| 1155 | 4.07, 0.10 | 9.24, 0.00 | 5.78, 0.01 | 11.4 25.5 17.0 | 132 |
| 1170 | 4.17, 0.07 | 9.25, 0.00 | 5.79, 0.01 | 11.7 25.5 17.0 | 97.2 |
| 1185 | 4.24, 0.05 | 9.26, 0.00 | 5.80, 0.01 | 12.0 25.5 17.1 | 74.9 |
| 1200 | 4.30, 0.04 | 9.27, 0.00 | 5.81, 0.01 | 12.2 25.6 17.1 | 59.8 |
| 1215 | 4.35, 0.03 | 9.28, 0.00 | 5.82, 0.01 | 12.4 25.6 17.1 | 49.1 |
| 1230 | 4.39, 0.03 | 9.28, 0.00 | 5.83, 0.00 | 12.5 25.6 17.2 | 41.2 |
| 1245 | 4.42, 0.02 | 9.29, 0.00 | 5.84, 0.00 | 12.6 25.6 17.2 | 35.3 |
| 1260 | 4.45, 0.02 | 9.30, 0.00 | 5.85, 0.00 | 12.7 25.6 17.2 | 30.6 |

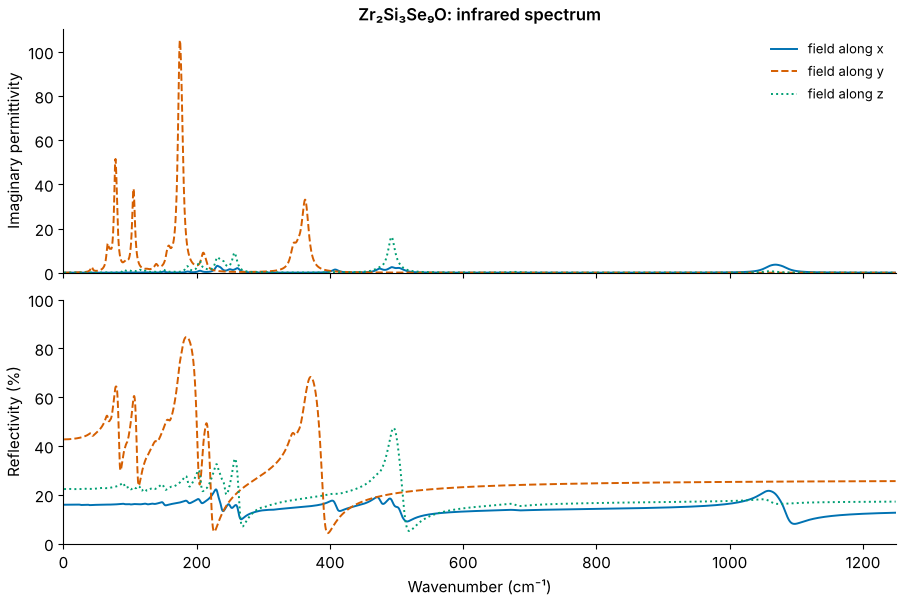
The imaginary permittivity (top) and the reflectivity at normal incidence (bottom) of polymorph S1 of Zr2Si3Se9O, for light polarised along each Cartesian axis. Each line has an assumed width of 3 cm⁻¹ plus 2% of its frequency.

Without damping, the widest bands of negative permittivity are 1080–1086 cm⁻¹ along x; 178–202 cm⁻¹ along y; 504–510 cm⁻¹ along z. The widest bands were found on a grid that stops at some weak modes' narrow breaks and steps over others; with no break under 0.5 cm⁻¹ ending one, the widest is 366–391 cm⁻¹ along y.

## Error bars

The whole strength is 5888 ± 279 km/mol per formula unit. Worked out again, it changes by 278.4 with the Born charges raised by the program's estimate of their error.

The error bars are numerical, and rounded up. They leave out the functional's own error, which is usually the larger, and all effects of temperature.

## Limits

Widths are assumed. Overtones, combinations, free carriers and the shifts that a powder's grains cause are left out.
